# Infrared spectrum and reflectivity: Se4Si3Cl4, polymorph S1

The nominal charges in Se4Si3Cl4 are Se +4, Si -4 and Cl -1.

## The lines

A vibration absorbs infrared light if it moves charge. Its dipole p is the sum over the atoms of the Born charge times the mass-weighted eigenvector over the root of the mass. The modes are from r²SCAN+rVV10 and the Born charges from r²SCAN, both in our DFT code. A line's strength, averaged over directions, is 974.88 |p|² in km/mol of cells, with p in e/√amu. For the strongest, at 371 cm⁻¹ (Au), that is 974.88 × 1.30750 = 1274.7 km/mol, or 637.3 for each of the cell's 2 formula units.

| cm⁻¹ | µm | Symmetry | Strength (km/mol per formula unit) | Share of all (%) | Share along x, y, z (%) | Kinetic energy and motion |
| --- | --- | --- | --- | --- | --- | --- |
| 19.5 | 511.9 | Au | 0.0067 | 0.0 | 88 11 0 | Cl 58%, Se 27%, Si 16%; shifts SiCl₄ groups |
| 29.3 | 340.9 | Au | 0.0165 | 0.0 | 10 69 21 | Cl 58%, Se 26%, Si 16%; shifts SiCl₄ groups |
| 52.2 | 191.5 | Au | 0.174 | 0.0 | 0 1 99 | Cl 68%, Se 20% |
| 56.3 | 177.7 | Au | 0.0146 | 0.0 | 3 1 96 | Cl 89%; turns SiCl₄ groups |
| 58.8 | 169.9 | Au | 0.0091 | 0.0 | 15 48 37 | Cl 95%; turns SiCl₄ groups |
| 62.1 | 161.0 | Au | 0.0566 | 0.0 | 73 12 15 | Cl 96%; turns SiCl₄ groups |
| 72.1 | 138.7 | Au | 0.0201 | 0.0 | 25 65 11 | Se 96% |
| 74.8 | 133.7 | Au | 1.07 | 0.0 | 73 1 26 | Se 91% |
| 80.4 | 124.3 | Au | 0.0213 | 0.0 | 23 0 77 | Se 79%, Si 18% |
| 101.1 | 98.9 | Au | 5.35 | 0.2 | 0 100 0 | Se 96% |
| 109.0 | 91.7 | Au | 1.77 | 0.1 | 94 2 5 | Se 89% |
| 134.3 | 74.5 | Au | 9.46 | 0.4 | 99 0 1 | Se 89% |
| 152.8 | 65.4 | Au | 0.0855 | 0.0 | 38 23 40 | Cl 99%; bends SiCl₄ groups |
| 156.6 | 63.8 | Au | 0.129 | 0.0 | 74 0 26 | Cl 99%; bends SiCl₄ groups |
| 170.3 | 58.7 | Au | 0.161 | 0.0 | 20 44 36 | Se 88% |
| 204.0 | 49.0 | Au | 1.58 | 0.1 | 0 1 98 | Se 99% |
| 213.1 | 46.9 | Au | 17.6 | 0.7 | 0 96 4 | Cl 82%, Si 18%; bends SiCl₄ groups |
| 217.4 | 46.0 | Au | 12.1 | 0.5 | 90 2 8 | Cl 74%, Si 16%; bends SiCl₄ groups |
| 219.0 | 45.7 | Au | 14.0 | 0.5 | 9 10 81 | Cl 71%, Se 15%; bends SiCl₄ groups |
| 219.4 | 45.6 | Au | 6.86 | 0.3 | 16 33 51 | Se 74%, Cl 21% |
| 371.1 | 26.9 | Au | 637 | 24.2 | 100 0 0 | Si 76%, Se 24%; stretches Si–Se |
| 384.1 | 26.0 | Au | 584 | 22.2 | 0 100 0 | Si 82%, Se 18%; stretches Si–Se |
| 413.6 | 24.2 | Au | 0.114 | 0.0 | 0 14 86 | Cl 100%; stretches Si–Cl symmetrically |
| 432.5 | 23.1 | Au | 47.0 | 1.8 | 0 100 0 | Si 86%; stretches Si–Se |
| 441.0 | 22.7 | Au | 34.0 | 1.3 | 7 0 93 | Si 83%, Se 17%; stretches Si–Se |
| 467.3 | 21.4 | Au | 69.8 | 2.6 | 0 99 0 | Si 79%, Se 21%; stretches Si–Se |
| 492.4 | 20.3 | Au | 140 | 5.3 | 18 0 82 | Si 81%, Se 19%; stretches Si–Se |
| 589.8 | 17.0 | Au | 318 | 12.1 | 1 99 0 | Si 65%, Cl 35%; stretches Si–Cl out of phase |
| 595.4 | 16.8 | Au | 299 | 11.3 | 98 1 1 | Si 66%, Cl 34%; stretches Si–Cl out of phase |
| 614.6 | 16.3 | Au | 434 | 16.5 | 1 0 99 | Si 67%, Cl 33%; stretches Si–Cl out of phase |

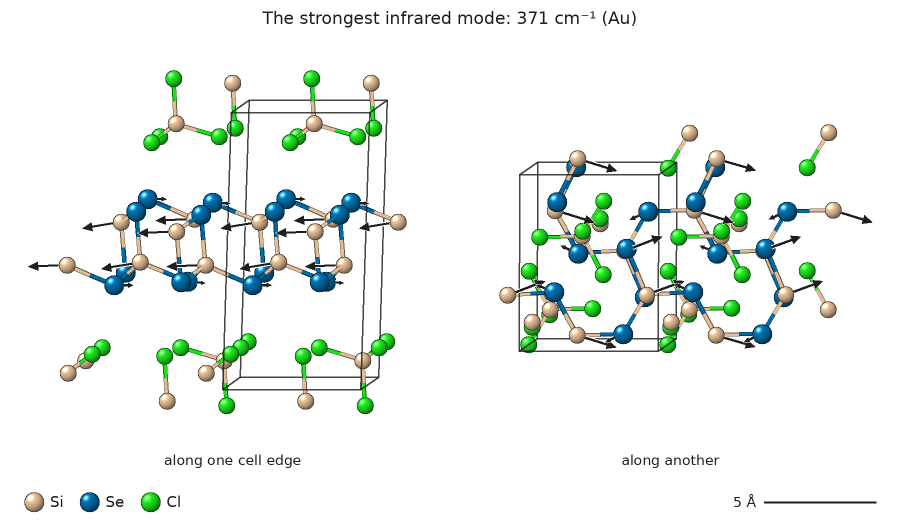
The strongest infrared mode of polymorph S1 of Se4Si3Cl4, at 371 cm⁻¹ (Au). Its kinetic energy and motion: Si 76%, Se 24%; stretches Si–Se. The arrows give the atoms' displacements, much enlarged and seen along two edges of the cell. Those under 15% of the largest are left out.

## The spectrum

A line's oscillator tensor is S(αβ) = 4π(e²/4πε₀) p(α) p(β)/V, with e²/4πε₀ = 14.400 eV Å and V = 605.69 Å³, times 521.47² to put it in cm⁻². With ε∞, from the permittivity's run, in the last row:

| cm⁻¹ | S xx | yy | zz | yz | xz | xy |
| --- | --- | --- | --- | --- | --- | --- |
| 19.5 | 1 | 0 | 0 | 0 | 0 | 0 |
| 29.3 | 0 | 2 | 1 | 1 | 0 | 1 |
| 52.2 | 0 | 0 | 29 | -2 | 2 | 0 |
| 56.3 | 0 | 0 | 2 | 0 | 0 | 0 |
| 58.8 | 0 | 1 | 1 | 1 | 0 | 0 |
| 62.1 | 7 | 1 | 1 | 1 | -3 | -3 |
| 72.1 | 1 | 2 | 0 | -1 | -1 | 1 |
| 74.8 | 131 | 2 | 46 | 9 | 78 | 15 |
| 80.4 | 1 | 0 | 3 | 0 | 1 | 0 |
| 101.1 | 0 | 891 | 2 | 37 | 0 | -8 |
| 109.0 | 277 | 5 | 14 | -8 | -62 | 36 |
| 134.3 | 1560 | 0 | 16 | -2 | -159 | 24 |
| 152.8 | 5 | 3 | 6 | -4 | -6 | 4 |
| 156.6 | 16 | 0 | 6 | 1 | -9 | -1 |
| 170.3 | 5 | 12 | 10 | -11 | 7 | -8 |
| 204.0 | 1 | 4 | 259 | -30 | -17 | 2 |
| 213.1 | 14 | 2802 | 115 | 567 | 40 | 195 |
| 217.4 | 1814 | 41 | 170 | -83 | -555 | 271 |
| 219.0 | 199 | 239 | 1893 | -673 | 614 | -218 |
| 219.4 | 184 | 378 | 582 | 469 | -327 | -263 |
| 371.1 | 105895 | 310 | 18 | -75 | -1395 | 5726 |
| 384.1 | 288 | 97082 | 2 | 428 | -23 | -5284 |
| 413.6 | 0 | 3 | 16 | 7 | 0 | 0 |
| 432.5 | 3 | 7835 | 2 | -127 | -3 | 159 |
| 441.0 | 389 | 25 | 5252 | 366 | 1429 | 100 |
| 467.3 | 46 | 11563 | 24 | -522 | -33 | 730 |
| 492.4 | 4269 | 29 | 19071 | 745 | 9023 | 352 |
| 589.8 | 576 | 52406 | 64 | 1827 | 192 | 5494 |
| 595.4 | 48885 | 371 | 543 | 449 | -5153 | -4260 |
| 614.6 | 387 | 41 | 71841 | -1717 | 5271 | -126 |
| ε∞ | 4.215 | 3.981 | 3.148 | 0.000 | 0.087 | 0.016 |

Each line is a damped oscillator, which adds S/(ω₀² − ω² − iγω) to ε∞. A harmonic calculation gives no γ, so for drawing and tabulating the curves it is set to 3 cm⁻¹ plus 2% of ω₀, which is a setting and not a result. The peaks' heights rest on that, and their areas don't. With the complex index N = √ε, the reflectivity at normal incidence is |(N − 1)/(N + 1)|² and the absorption coefficient is 4πω Im N, with ω in cm⁻¹. Where a line is strong enough for its longitudinal frequency to lie well above it compared with the damping, the real part of the permittivity along its polarisation is negative over much of the range between the two, so light of that polarisation is strongly reflected there (a reststrahlen band), with a peak reflectivity that depends on the assumed damping. The permittivity has off-diagonal entries, which mix the polarisations, so these curves from its diagonal are approximate.

| cm⁻¹ | ε xx (real, imaginary) | ε yy (real, imaginary) | ε zz (real, imaginary) | Reflectivity along x, y, z (%) | Mean absorption (cm⁻¹) |
| --- | --- | --- | --- | --- | --- |
| 8 | 5.33, 0.00 | 5.06, 0.00 | 3.54, 0.00 | 15.7 14.8 9.3 | 0.0213 |
| 16 | 5.34, 0.01 | 5.06, 0.00 | 3.54, 0.00 | 15.7 14.8 9.3 | 0.129 |
| 24 | 5.34, 0.01 | 5.07, 0.01 | 3.54, 0.00 | 15.7 14.8 9.4 | 0.285 |
| 32 | 5.35, 0.01 | 5.06, 0.01 | 3.54, 0.00 | 15.7 14.8 9.4 | 0.604 |
| 40 | 5.36, 0.01 | 5.08, 0.01 | 3.56, 0.01 | 15.7 14.8 9.4 | 0.714 |
| 48 | 5.38, 0.01 | 5.10, 0.01 | 3.59, 0.03 | 15.8 14.9 9.6 | 2.27 |
| 56 | 5.42, 0.02 | 5.12, 0.01 | 3.49, 0.04 | 15.9 15.0 9.2 | 4.23 |
| 64 | 5.44, 0.04 | 5.14, 0.02 | 3.53, 0.02 | 16.0 15.0 9.3 | 4.40 |
| 72 | 5.59, 0.17 | 5.18, 0.03 | 3.59, 0.06 | 16.5 15.2 9.5 | 17.7 |
| 80 | 5.29, 0.08 | 5.24, 0.03 | 3.48, 0.03 | 15.5 15.4 9.1 | 10.9 |
| 88 | 5.41, 0.03 | 5.37, 0.07 | 3.51, 0.01 | 15.9 15.8 9.2 | 9.01 |
| 96 | 5.50, 0.04 | 5.76, 0.36 | 3.53, 0.01 | 16.2 17.0 9.3 | 34.2 |
| 104 | 5.67, 0.13 | 4.21, 0.75 | 3.54, 0.01 | 16.7 12.3 9.4 | 92.5 |
| 112 | 5.32, 0.25 | 4.70, 0.10 | 3.53, 0.02 | 15.6 13.6 9.3 | 38.7 |
| 120 | 5.61, 0.12 | 4.87, 0.04 | 3.55, 0.01 | 16.5 14.2 9.4 | 18.1 |
| 128 | 6.05, 0.37 | 4.96, 0.03 | 3.56, 0.01 | 17.9 14.5 9.4 | 45.1 |
| 136 | 4.42, 1.51 | 5.02, 0.02 | 3.56, 0.02 | 14.2 14.7 9.4 | 209 |
| 144 | 4.81, 0.18 | 5.07, 0.02 | 3.57, 0.01 | 14.0 14.8 9.5 | 29.7 |
| 152 | 5.08, 0.08 | 5.12, 0.03 | 3.59, 0.02 | 14.9 15.0 9.6 | 18.3 |
| 160 | 5.20, 0.06 | 5.17, 0.03 | 3.60, 0.02 | 15.2 15.1 9.6 | 15.0 |
| 168 | 5.30, 0.04 | 5.22, 0.04 | 3.63, 0.02 | 15.5 15.3 9.7 | 16.4 |
| 176 | 5.38, 0.04 | 5.28, 0.04 | 3.66, 0.02 | 15.8 15.5 9.8 | 17.1 |
| 184 | 5.46, 0.04 | 5.37, 0.05 | 3.70, 0.03 | 16.0 15.8 10.0 | 21.7 |
| 192 | 5.55, 0.06 | 5.49, 0.08 | 3.78, 0.05 | 16.3 16.1 10.3 | 33.9 |
| 200 | 5.69, 0.09 | 5.71, 0.17 | 3.92, 0.15 | 16.7 16.8 10.8 | 76.3 |
| 208 | 5.92, 0.21 | 6.18, 0.68 | 3.95, 0.27 | 17.4 18.4 11.0 | 218 |
| 216 | 5.99, 1.18 | 4.55, 1.35 | 4.21, 1.06 | 18.2 14.3 12.7 | 733 |
| 224 | 4.97, 0.39 | 4.54, 0.36 | 2.69, 0.59 | 14.6 13.1 6.4 | 329 |
| 232 | 5.30, 0.13 | 4.88, 0.13 | 3.06, 0.13 | 15.5 14.2 7.4 | 91.3 |
| 240 | 5.47, 0.08 | 5.07, 0.08 | 3.22, 0.06 | 16.1 14.8 8.1 | 51.6 |
| 248 | 5.60, 0.07 | 5.20, 0.07 | 3.31, 0.03 | 16.5 15.2 8.4 | 40.2 |
| 256 | 5.72, 0.07 | 5.30, 0.06 | 3.36, 0.02 | 16.8 15.6 8.7 | 37.2 |
| 264 | 5.84, 0.08 | 5.41, 0.06 | 3.40, 0.02 | 17.2 15.9 8.8 | 37.9 |
| 272 | 5.97, 0.08 | 5.51, 0.07 | 3.43, 0.02 | 17.6 16.2 8.9 | 40.9 |
| 280 | 6.11, 0.10 | 5.62, 0.08 | 3.45, 0.01 | 18.0 16.5 9.0 | 45.9 |
| 288 | 6.27, 0.11 | 5.74, 0.09 | 3.48, 0.01 | 18.4 16.9 9.1 | 53.1 |
| 296 | 6.46, 0.14 | 5.88, 0.10 | 3.49, 0.01 | 19.0 17.3 9.2 | 63.0 |
| 304 | 6.69, 0.17 | 6.04, 0.12 | 3.51, 0.01 | 19.6 17.8 9.3 | 76.6 |
| 312 | 6.99, 0.22 | 6.23, 0.14 | 3.53, 0.01 | 20.4 18.3 9.3 | 95.5 |
| 320 | 7.36, 0.29 | 6.47, 0.18 | 3.55, 0.01 | 21.3 19.0 9.4 | 123 |
| 328 | 7.87, 0.40 | 6.76, 0.23 | 3.57, 0.01 | 22.6 19.8 9.5 | 164 |
| 336 | 8.60, 0.60 | 7.15, 0.31 | 3.59, 0.02 | 24.2 20.8 9.5 | 230 |
| 344 | 9.71, 0.99 | 7.67, 0.43 | 3.61, 0.02 | 26.6 22.1 9.6 | 347 |
| 352 | 11.61, 1.92 | 8.44, 0.66 | 3.63, 0.02 | 30.2 23.9 9.7 | 589 |
| 360 | 15.22, 5.00 | 9.65, 1.15 | 3.65, 0.02 | 36.6 26.5 9.8 | 1240 |
| 368 | 16.58, 20.44 | 11.76, 2.44 | 3.68, 0.03 | 49.4 30.7 9.9 | 3958 |
| 376 | -8.99, 14.40 | 15.54, 7.29 | 3.71, 0.03 | 63.6 38.4 10.0 | 7107 |
| 384 | -4.82, 3.89 | 4.98, 23.71 | 3.74, 0.03 | 62.5 53.5 10.1 | 8777 |
| 392 | -1.77, 1.63 | -6.19, 7.43 | 3.78, 0.04 | 50.3 60.4 10.3 | 7013 |
| 400 | -0.11, 0.88 | -2.28, 2.47 | 3.83, 0.05 | 20.4 49.6 10.5 | 4012 |
| 408 | 0.90, 0.55 | -0.06, 1.24 | 3.90, 0.06 | 1.9 18.6 10.7 | 1880 |
| 416 | 1.58, 0.38 | 1.30, 0.86 | 3.98, 0.09 | 1.8 3.4 11.1 | 927 |
| 424 | 2.07, 0.29 | 2.34, 0.97 | 4.11, 0.15 | 3.4 6.2 11.5 | 795 |
| 432 | 2.44, 0.24 | 2.31, 1.91 | 4.31, 0.35 | 4.9 10.2 12.3 | 1355 |
| 440 | 2.71, 0.25 | 1.91, 0.91 | 4.07, 1.04 | 6.1 4.7 12.2 | 1203 |
| 448 | 2.90, 0.18 | 2.59, 0.56 | 3.50, 0.50 | 6.8 6.0 9.4 | 675 |
| 456 | 3.12, 0.15 | 3.24, 0.70 | 3.76, 0.24 | 7.7 8.7 10.3 | 573 |
| 464 | 3.32, 0.15 | 3.50, 1.75 | 4.01, 0.23 | 8.5 12.1 11.2 | 1074 |
| 472 | 3.51, 0.16 | 1.92, 1.40 | 4.30, 0.33 | 9.3 7.1 12.3 | 1188 |
| 480 | 3.72, 0.23 | 2.29, 0.50 | 4.73, 0.69 | 10.1 4.7 14.0 | 770 |
| 488 | 3.87, 0.54 | 2.68, 0.28 | 4.96, 2.10 | 10.9 6.0 16.8 | 1396 |
| 496 | 3.38, 0.59 | 2.96, 0.20 | 2.31, 2.34 | 9.1 7.1 12.3 | 1901 |
| 504 | 3.49, 0.24 | 3.17, 0.16 | 2.37, 0.75 | 9.2 7.9 5.6 | 737 |
| 512 | 3.68, 0.15 | 3.36, 0.14 | 2.81, 0.34 | 9.9 8.7 6.6 | 383 |
| 520 | 3.83, 0.12 | 3.53, 0.14 | 3.09, 0.21 | 10.5 9.3 7.6 | 278 |
| 528 | 3.98, 0.12 | 3.70, 0.14 | 3.29, 0.16 | 11.0 10.0 8.4 | 246 |
| 536 | 4.12, 0.13 | 3.88, 0.16 | 3.46, 0.14 | 11.6 10.7 9.1 | 248 |
| 544 | 4.28, 0.15 | 4.08, 0.20 | 3.61, 0.14 | 12.1 11.4 9.7 | 277 |
| 552 | 4.47, 0.19 | 4.33, 0.26 | 3.77, 0.15 | 12.8 12.3 10.3 | 340 |
| 560 | 4.70, 0.27 | 4.65, 0.38 | 3.94, 0.18 | 13.6 13.5 10.9 | 458 |
| 568 | 5.03, 0.41 | 5.12, 0.65 | 4.15, 0.23 | 14.8 15.2 11.7 | 695 |
| 576 | 5.52, 0.75 | 5.84, 1.38 | 4.42, 0.32 | 16.5 18.0 12.7 | 1248 |
| 584 | 6.24, 1.72 | 6.29, 3.77 | 4.79, 0.49 | 19.4 23.0 14.1 | 2874 |
| 592 | 5.76, 4.65 | 1.75, 5.56 | 5.33, 0.86 | 24.2 27.4 16.0 | 6254 |
| 600 | 1.24, 4.02 | 0.55, 2.11 | 6.11, 1.72 | 22.4 15.3 19.1 | 6199 |
| 608 | 1.33, 1.47 | 1.34, 0.88 | 6.75, 4.46 | 7.4 3.5 25.1 | 4463 |
| 616 | 1.98, 0.69 | 1.89, 0.47 | 1.57, 7.38 | 4.1 3.1 33.4 | 5526 |
| 624 | 2.41, 0.38 | 2.24, 0.29 | -0.72, 3.02 | 5.0 4.2 30.6 | 4188 |
| 632 | 2.70, 0.24 | 2.49, 0.20 | 0.22, 1.24 | 6.0 5.1 13.5 | 2262 |
| 640 | 2.90, 0.17 | 2.66, 0.14 | 0.93, 0.64 | 6.8 5.8 2.4 | 1090 |
| 648 | 3.05, 0.12 | 2.80, 0.11 | 1.39, 0.39 | 7.4 6.4 1.3 | 623 |
| 656 | 3.17, 0.09 | 2.91, 0.09 | 1.69, 0.26 | 7.9 6.8 1.9 | 413 |
| 664 | 3.26, 0.07 | 2.99, 0.07 | 1.91, 0.18 | 8.3 7.2 2.7 | 299 |
| 672 | 3.34, 0.06 | 3.07, 0.06 | 2.07, 0.14 | 8.6 7.5 3.3 | 229 |
| 680 | 3.40, 0.05 | 3.13, 0.05 | 2.19, 0.11 | 8.8 7.7 3.8 | 183 |
| 688 | 3.45, 0.04 | 3.18, 0.04 | 2.29, 0.09 | 9.0 7.9 4.2 | 150 |
| 696 | 3.50, 0.04 | 3.23, 0.04 | 2.37, 0.07 | 9.2 8.1 4.5 | 127 |
| 704 | 3.54, 0.03 | 3.27, 0.03 | 2.44, 0.06 | 9.4 8.3 4.8 | 108 |
| 712 | 3.58, 0.03 | 3.31, 0.03 | 2.50, 0.05 | 9.5 8.4 5.1 | 94.3 |
| 720 | 3.61, 0.03 | 3.34, 0.03 | 2.55, 0.04 | 9.6 8.6 5.3 | 83.0 |
| 728 | 3.64, 0.02 | 3.37, 0.02 | 2.59, 0.04 | 9.7 8.7 5.4 | 73.8 |
| 736 | 3.66, 0.02 | 3.40, 0.02 | 2.62, 0.03 | 9.8 8.8 5.6 | 66.3 |

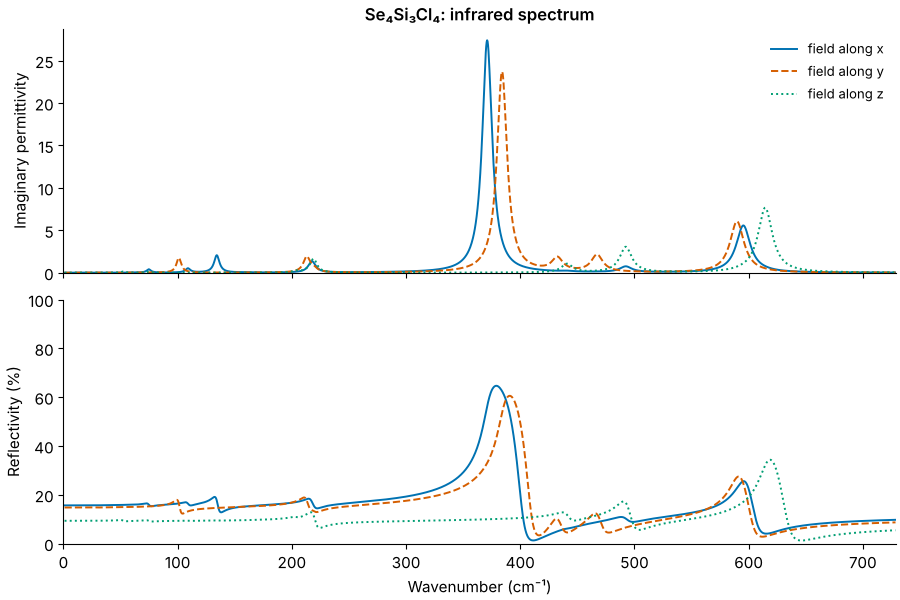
The imaginary permittivity (top) and the reflectivity at normal incidence (bottom) of polymorph S1 of Se4Si3Cl4, for light polarised along each Cartesian axis. Each line has an assumed width of 3 cm⁻¹ plus 2% of its frequency.

Without damping, the widest bands of negative permittivity are 371–401 cm⁻¹ along x; 384–409 cm⁻¹ along y; 615–634 cm⁻¹ along z.

## Error bars

The whole strength is 2634 ± 16 km/mol per formula unit. Worked out again, it changes by 15.5 with the Born charges raised by the program's estimate of their error.

The error bars are numerical, and rounded up. They leave out the functional's own error, which is usually the larger, and all effects of temperature.

## Limits

Widths are assumed. Overtones, combinations, free carriers and the shifts that a powder's grains cause are left out.
